# Bound pairs of defects: NaCr3Cl8O, polymorph F1

The nominal charges in NaCr3Cl8O are Na +1, Cr +3, Cl -1 and O -2.

Defects of opposite charge attract, and two antisites that undo each other can sit side by side. So the cheapest neutral exchanges or pairs of vacancies were put in one cell and relaxed, the first on its chosen site and the second on the nearest site of its kind. A vacancy near its own interstitial wasn't tried. Such a pair may heal, but where it doesn't it can be much cheaper than the two apart. Such a cell is neutral, but its dipole still meets its images. That is taken away as for two point charges, of the size that the two have when apart, in the static permittivity, and half of it joins the error bar, taken at their nominal charges if those are larger.

The supercell of 104 atoms, the settings of VASP's r²SCAN+rVV10+U, the formation energy and the crystal's chemical potentials are those of the native point defects. There the perfect cell's energy was −944.0088 eV, and the band edges gave E_v = 2.575 eV and a gap of 1.79 eV.

## The Cl-on-O antisite with the O-on-Cl antisite

The two sites are 2.87 Å apart in the perfect crystal. VASP printed this energy after each step of the relaxation, in eV, and then these last iterations.

```
   1 F= -.93610736E+03 E0= -.93610736E+03  d E =-.361084E-65  mag=    72.0000
   1 F= -.94066017E+03 E0= -.94066017E+03  d E =-.940660E+03  mag=    71.9955
   2 F= -.94233701E+03 E0= -.94233701E+03  d E =-.942337E+03  mag=    72.0011
   3 F= -.94278764E+03 E0= -.94278764E+03  d E =-.942788E+03  mag=    71.9989
   4 F= -.94294847E+03 E0= -.94294847E+03  d E =-.942948E+03  mag=    71.9992
   5 F= -.94305075E+03 E0= -.94305075E+03  d E =-.943051E+03  mag=    72.0007
   6 F= -.94313714E+03 E0= -.94313714E+03  d E =-.943137E+03  mag=    71.9988
   7 F= -.94318026E+03 E0= -.94318026E+03  d E =-.943180E+03  mag=    72.0005
   8 F= -.94321459E+03 E0= -.94321459E+03  d E =-.943215E+03  mag=    71.9999
   9 F= -.94323507E+03 E0= -.94323507E+03  d E =-.943235E+03  mag=    72.0001
  10 F= -.94324828E+03 E0= -.94324828E+03  d E =-.943248E+03  mag=    71.9998
  11 F= -.94325537E+03 E0= -.94325537E+03  d E =-.943255E+03  mag=    72.0001
  12 F= -.94326086E+03 E0= -.94326086E+03  d E =-.943261E+03  mag=    72.0001
  13 F= -.94326340E+03 E0= -.94326340E+03  d E =-.943263E+03  mag=    72.0002
  14 F= -.94326464E+03 E0= -.94326464E+03  d E =-.943265E+03  mag=    71.9996
  15 F= -.94326579E+03 E0= -.94326579E+03  d E =-.943266E+03  mag=    72.0001
  16 F= -.94326538E+03 E0= -.94326538E+03  d E =-.943265E+03  mag=    72.0000
  17 F= -.94326592E+03 E0= -.94326592E+03  d E =-.943266E+03  mag=    71.9999
  18 F= -.94326538E+03 E0= -.94326538E+03  d E =-.943265E+03  mag=    71.9999
   1 F= -.94326718E+03 E0= -.94326718E+03  d E =-.274978E-29  mag=    72.0000
   1 F= -.94322630E+03 E0= -.94322630E+03  d E =-.104938E-31  mag=    72.0000
   1 F= -.94326652E+03 E0= -.94326652E+03  d E =-.320583E-30  mag=    72.0000

       N       E                     dE             d eps       ncg     rms          rms(c)
...
DAV:  14    -0.943264777593E+03    0.16667E-01   -0.67515E-02  3200   0.819E-01    0.621E-01
DAV:  15    -0.943267877814E+03   -0.31002E-02   -0.46823E-02  3224   0.488E-01    0.439E-01
DAV:  16    -0.943267077113E+03    0.80070E-03   -0.57690E-03  2896   0.234E-01    0.323E-01
DAV:  17    -0.943266291172E+03    0.78594E-03   -0.47334E-03  2640   0.283E-01    0.180E-01
DAV:  18    -0.943266409611E+03   -0.11844E-03   -0.51346E-03  3056   0.198E-01    0.122E-01
DAV:  19    -0.943266516590E+03   -0.10698E-03   -0.12114E-03  1824   0.115E-01
   1 F= -.94326652E+03 E0= -.94326652E+03  d E =-.320583E-30  mag=    72.0000

  free  energy   TOTEN  =      -943.26651659 eV
  energy  without entropy=     -943.26651659  energy(sigma->0) =     -943.26651659
```

With the other k-point the same atoms gave this.

```
   1 F= -.94326611E+03 E0= -.94326611E+03  d E =-.240148E-32  mag=    72.0001
```

Among the native defects, the two relaxed states gave these values.

| State | E_defect − E_perfect (eV) | Far atoms' constant (V) | E_corr (eV) | E_f against the pure elements, at E_F = 0 (eV) |
|---|---|---|---|---|
| Cl-on-O antisite at +1 | −2.460 | −0.041 | 0.314 | 0.70 |
| O-on-Cl antisite at −1 | 3.200 | 0.042 | 0.315 | 0.66 |

The pair's cell lies −943.2665 − (−944.0088) = 0.742 eV from the perfect one, and its largest force ended at 0.040 eV/Å. The relaxation and the second sampling of k took 201 min of wall time on 16 CPU cores. Far apart the two are cheapest at charges +1 and −1, where they cost (−2.460) + (0.314) + (3.200) + (0.315) = 1.368 eV, counting each one's difference and its correction. Two such point charges attract by 0.784 eV among their images and by 0.760 eV alone, so +0.024 eV is added to the pair's cell. Their binding energy is 1.368 − (0.766) = 0.60 ± 0.06 eV, where a positive value means that they attract. The error bar covers the k-points, the corrections and the three relaxations, and leaves out strain between images and the functional. An exchange adds and removes nothing, so the pair costs 0.77 eV under any conditions.

At the undoped crystal's Fermi level at 600 K a lone defect can take another charge. In their lowest charges there, the two cost 0.96 eV when O-rich and 0.92 eV when O-poor, so against those the neutral pair is bound by 0.19 and 0.15 eV. A charged pair wasn't tried, and could bind more.

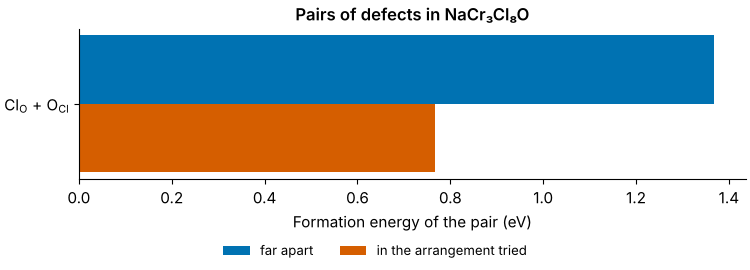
Each neutral pair's formation energy with its two defects far apart, and with the second on the nearest site of its kind to the first one's chosen site, which needn't be the closest pair in the crystal. The difference is their binding energy. A subscript is the site.

One arrangement of each pair was tried: the first defect on its chosen site, and the second on the nearest to that, which needn't be its own best. Another may bind more strongly.
